# Absorption with the atoms in motion: Cs5NaSb2O8, polymorph F1

The nominal charges in Cs5NaSb2O8 are Cs +1, Na +1, Sb +5 and O -2.

## Absorption with the atoms in motion, of Cs5NaSb2O8 in polymorph F1

Structure: F1-1 (P-1), 32 atoms; these results are for that ordering alone

Displacing a supercell's atoms lets light drive transitions that the static crystal forbids, by momentum or by symmetry, and it shifts and smears the allowed ones. So the independent-particle spectrum of the main supercell of 64 atoms, from the calculation of the gap against temperature, is compared at rest and as displaced for 300 K. Each is VASP's, in r²SCAN+rVV10 at the held density, on a 3×3×3 mesh of 14 distinct wave vectors, with Gaussians of 0.1 eV. It is used up to 7.54 eV, within which the empty bands cover every transition. The density comes from one wave vector and the mesh need not have the crystal's symmetry, so directions that should be alike can differ a little.

### At rest

The least gap on the mesh is 3.5378 eV. VASP printed these diagonal components:

```
  frequency dependent IMAGINARY DIELECTRIC FUNCTION (independent particle, no local field effects) density-density
     E(ev)      X         Y         Z
    2.500000    0.000000    0.000000    0.000000
    2.600000    0.000000    0.000000    0.000000
    2.700000    0.000000    0.000000    0.000000
    2.800000    0.000000    0.000000    0.000000
    2.900000    0.000000    0.000000    0.000000
    3.000000    0.000000    0.000000    0.000000
    3.100000    0.000000    0.000000    0.000000
    3.200000    0.000000    0.000000    0.000000
    3.300000    0.000000    0.000000    0.000000
    3.400000    0.000000    0.000000    0.000005
    3.500000    0.000001    0.000015    0.000496
    3.600000    0.000112    0.000367    0.006695
    3.700000    0.005953    0.005379    0.012722
    3.800000    0.077618    0.073634    0.010143
    3.900000    0.184033    0.189411    0.112950
    4.000000    0.153902    0.144654    0.299543
    4.100000    0.282901    0.278247    0.181016
    4.200000    0.746744    0.756156    0.317559
    4.300000    1.120140    1.124463    1.010609
    4.400000    0.768322    0.756744    1.312890
    4.500000    0.632871    0.645341    0.849636
    4.600000    1.124973    1.175869    0.909069
    4.700000    1.753874    1.821502    1.645797
    4.800000    2.177164    2.226594    2.206850
    4.900000    2.729713    2.723090    3.586771
    5.000000    3.244360    3.197550    4.113707
    5.100000    3.369327    3.295897    3.775227
    5.200000    2.954772    2.920202    3.179391
    5.300000    2.226494    2.185927    2.474132
    5.400000    1.826813    1.862659    1.912145
    5.500000    1.339808    1.389696    1.195047
    5.600000    0.824657    0.845400    0.474006
    5.700000    0.454564    0.450251    0.138531
    5.800000    0.383078    0.350035    0.051298
    5.900000    0.622695    0.550508    0.065817
    6.000000    0.875796    0.870552    0.168011
    6.100000    1.021276    1.041093    0.382889
    6.200000    0.974367    1.000961    0.595281
    6.300000    0.959953    0.951925    0.670777
    6.400000    0.939145    0.942868    0.764411
    6.500000    0.991317    1.028477    0.975047
    6.600000    1.166477    1.252824    1.292511
    6.700000    1.282030    1.319725    1.284874
    6.800000    1.323865    1.387035    1.332484
    6.900000    1.765429    1.675171    1.695012
    7.000000    2.155276    2.123781    1.941234
    7.100000    2.359835    2.559009    2.303400
    7.200000    2.799434    2.929749    2.850756
    7.300000    3.423969    3.360998    3.241130
    7.400000    3.292757    3.173746    3.368239
    7.500000    2.766449    2.698433    3.223622
```

### At 300 K, pattern 1, forward

The least gap on the mesh is 3.1243 eV. VASP printed these diagonal components:

```
  frequency dependent IMAGINARY DIELECTRIC FUNCTION (independent particle, no local field effects) density-density
     E(ev)      X         Y         Z
    2.500000    0.000000    0.000000    0.000000
    2.600000    0.000000    0.000000    0.000000
    2.700000    0.000000    0.000000    0.000000
    2.800000    0.000000    0.000000    0.000000
    2.900000    0.000000    0.000003    0.000001
    3.000000    0.000016    0.000106    0.000055
    3.100000    0.000219    0.000774    0.000747
    3.200000    0.003686    0.003724    0.003618
    3.300000    0.019243    0.009045    0.011108
    3.400000    0.023841    0.021475    0.028673
    3.500000    0.043699    0.053374    0.041621
    3.600000    0.165601    0.090968    0.091760
    3.700000    0.199981    0.157665    0.186055
    3.800000    0.167357    0.252377    0.243682
    3.900000    0.396877    0.351077    0.278533
    4.000000    0.582312    0.522401    0.411152
    4.100000    0.620646    0.721005    0.679761
    4.200000    0.888327    0.867184    1.016189
    4.300000    1.082042    1.073477    1.281239
    4.400000    1.174714    1.342289    1.467320
    4.500000    1.287952    1.532125    1.573058
    4.600000    1.533520    1.608320    1.662501
    4.700000    1.895438    1.869889    1.889179
    4.800000    2.337637    2.378701    2.332600
    4.900000    2.360760    2.688849    2.786893
    5.000000    2.278899    2.685274    3.060480
    5.100000    2.314563    2.637988    3.090285
    5.200000    2.075584    2.474795    3.034820
    5.300000    1.728627    2.200002    2.115867
    5.400000    1.368065    1.453653    1.112971
    5.500000    1.127039    0.912415    0.687027
    5.600000    0.837913    0.699525    0.517421
    5.700000    0.595578    0.566592    0.350967
    5.800000    0.507162    0.548699    0.259232
    5.900000    0.557358    0.593233    0.288974
    6.000000    0.706535    0.709585    0.380221
    6.100000    0.867012    0.849355    0.518843
    6.200000    0.996613    0.981609    0.719353
    6.300000    1.091063    1.117843    1.001840
    6.400000    1.260438    1.237163    1.223834
    6.500000    1.449323    1.382555    1.358261
    6.600000    1.632473    1.587121    1.499448
    6.700000    1.814401    1.793855    1.653697
    6.800000    1.991261    2.081463    1.902371
    6.900000    2.276055    2.344134    2.158105
    7.000000    2.638343    2.497845    2.390332
    7.100000    3.000162    2.675007    2.658686
    7.200000    3.081041    2.714112    2.912048
    7.300000    2.880920    2.594030    3.170253
    7.400000    2.684482    2.391129    3.077754
    7.500000    2.457643    2.136797    2.843849
```

### At 300 K, pattern 1, reversed

The least gap on the mesh is 3.1478 eV. VASP printed these diagonal components:

```
  frequency dependent IMAGINARY DIELECTRIC FUNCTION (independent particle, no local field effects) density-density
     E(ev)      X         Y         Z
    2.500000    0.000000    0.000000    0.000000
    2.600000    0.000000    0.000000    0.000000
    2.700000    0.000000    0.000000    0.000000
    2.800000    0.000000    0.000000    0.000000
    2.900000    0.000002    0.000015    0.000000
    3.000000    0.000132    0.000773    0.000007
    3.100000    0.001368    0.005486    0.000075
    3.200000    0.004307    0.006159    0.000711
    3.300000    0.007185    0.009046    0.004009
    3.400000    0.026213    0.040534    0.013378
    3.500000    0.069364    0.067672    0.029260
    3.600000    0.115280    0.093677    0.069844
    3.700000    0.215863    0.187056    0.164636
    3.800000    0.311712    0.306351    0.270470
    3.900000    0.483964    0.474502    0.391721
    4.000000    0.745736    0.698744    0.629971
    4.100000    0.848043    0.931527    0.902340
    4.200000    1.010932    1.156211    1.175027
    4.300000    1.299113    1.345162    1.444883
    4.400000    1.633196    1.599350    1.781057
    4.500000    1.970847    1.850197    2.090278
    4.600000    2.387294    2.056812    2.254876
    4.700000    2.754324    2.378696    2.543804
    4.800000    2.831506    2.551242    3.034232
    4.900000    2.552922    2.436198    2.909785
    5.000000    2.211220    2.254822    2.725184
    5.100000    1.921143    2.143145    2.212840
    5.200000    1.726519    1.810575    1.511390
    5.300000    1.309290    1.399038    1.080442
    5.400000    0.944742    1.044716    0.775162
    5.500000    0.687174    0.782305    0.397923
    5.600000    0.564914    0.644715    0.232617
    5.700000    0.595018    0.567050    0.172320
    5.800000    0.666427    0.593978    0.216208
    5.900000    0.733013    0.736290    0.334592
    6.000000    0.834971    0.864474    0.509435
    6.100000    0.930892    0.906349    0.686986
    6.200000    1.062063    0.982574    0.880449
    6.300000    1.261747    1.090880    1.062911
    6.400000    1.446596    1.287363    1.256208
    6.500000    1.618221    1.545255    1.479251
    6.600000    1.927431    1.855440    1.635558
    6.700000    2.268061    2.273880    1.841204
    6.800000    2.496916    2.652627    2.173123
    6.900000    2.662444    2.836192    2.600563
    7.000000    2.685622    2.780919    2.793257
    7.100000    2.544875    2.815705    2.819128
    7.200000    2.483983    2.794469    2.854175
    7.300000    2.462654    2.586558    2.898711
    7.400000    2.274830    2.404948    3.000949
    7.500000    2.081333    2.154181    2.788554
```

### At 300 K, pattern 2, forward

The least gap on the mesh is 3.2147 eV. VASP printed these diagonal components:

```
  frequency dependent IMAGINARY DIELECTRIC FUNCTION (independent particle, no local field effects) density-density
     E(ev)      X         Y         Z
    2.500000    0.000000    0.000000    0.000000
    2.600000    0.000000    0.000000    0.000000
    2.700000    0.000000    0.000000    0.000000
    2.800000    0.000000    0.000000    0.000000
    2.900000    0.000000    0.000000    0.000000
    3.000000    0.000026    0.000009    0.000001
    3.100000    0.000766    0.000240    0.000060
    3.200000    0.003876    0.001244    0.000787
    3.300000    0.010237    0.003931    0.003458
    3.400000    0.028252    0.015155    0.009511
    3.500000    0.056399    0.042072    0.028725
    3.600000    0.106239    0.085116    0.057031
    3.700000    0.199330    0.173429    0.125558
    3.800000    0.277927    0.279217    0.276909
    3.900000    0.296691    0.410335    0.377305
    4.000000    0.474373    0.610377    0.493544
    4.100000    0.891130    0.834802    0.808678
    4.200000    1.129201    0.948104    1.243028
    4.300000    1.093823    1.062609    1.412227
    4.400000    1.241844    1.272695    1.440976
    4.500000    1.816995    1.626017    1.769084
    4.600000    2.278200    1.951546    2.285106
    4.700000    2.402369    2.222378    2.973406
    4.800000    2.540195    2.432024    3.622572
    4.900000    2.529888    2.912810    3.570121
    5.000000    2.458902    2.878561    3.045187
    5.100000    2.173301    2.148607    2.654325
    5.200000    1.623361    1.608611    2.185048
    5.300000    1.200225    1.266430    1.525803
    5.400000    0.841068    0.920039    0.889026
    5.500000    0.664989    0.652921    0.458110
    5.600000    0.520832    0.522039    0.235406
    5.700000    0.471783    0.452431    0.156929
    5.800000    0.563350    0.482900    0.186365
    5.900000    0.689834    0.634166    0.290893
    6.000000    0.803689    0.805567    0.441637
    6.100000    0.873757    0.958027    0.637096
    6.200000    0.916696    0.984220    0.817590
    6.300000    0.989468    1.085102    0.977654
    6.400000    1.115815    1.219281    1.173491
    6.500000    1.317745    1.358124    1.428155
    6.600000    1.568903    1.660021    1.655974
    6.700000    1.872811    1.992521    1.906460
    6.800000    2.316448    2.248047    2.175417
    6.900000    2.657501    2.625034    2.424800
    7.000000    2.763244    2.877540    2.724425
    7.100000    2.821388    2.868776    3.000624
    7.200000    2.776837    2.778453    3.107314
    7.300000    2.601907    2.608538    3.102118
    7.400000    2.410845    2.410896    2.929750
    7.500000    2.175797    2.238985    2.692869
```

### At 300 K, pattern 2, reversed

The least gap on the mesh is 3.3287 eV. VASP printed these diagonal components:

```
  frequency dependent IMAGINARY DIELECTRIC FUNCTION (independent particle, no local field effects) density-density
     E(ev)      X         Y         Z
    2.500000    0.000000    0.000000    0.000000
    2.600000    0.000000    0.000000    0.000000
    2.700000    0.000000    0.000000    0.000000
    2.800000    0.000000    0.000000    0.000000
    2.900000    0.000000    0.000000    0.000000
    3.000000    0.000000    0.000000    0.000000
    3.100000    0.000002    0.000004    0.000011
    3.200000    0.000173    0.000282    0.000476
    3.300000    0.002551    0.003054    0.003279
    3.400000    0.006726    0.006633    0.008704
    3.500000    0.012746    0.014311    0.026631
    3.600000    0.059427    0.065921    0.065388
    3.700000    0.141520    0.153898    0.116731
    3.800000    0.194059    0.199651    0.230407
    3.900000    0.307291    0.340757    0.393814
    4.000000    0.518862    0.576080    0.531477
    4.100000    0.771934    0.825073    0.716941
    4.200000    0.939369    0.997333    1.018253
    4.300000    1.028043    1.099042    1.268093
    4.400000    1.282173    1.384510    1.550559
    4.500000    1.740471    1.743026    1.916649
    4.600000    2.144588    2.073361    2.147764
    4.700000    2.313950    2.371802    2.283748
    4.800000    2.531116    2.390731    2.225101
    4.900000    2.664184    2.512428    2.180332
    5.000000    2.601180    2.607976    2.113431
    5.100000    2.523104    2.546525    1.974687
    5.200000    2.265848    2.280008    1.704062
    5.300000    1.852450    1.733008    1.522411
    5.400000    1.468203    1.303247    1.213574
    5.500000    1.147727    0.950261    0.789318
    5.600000    0.856355    0.676188    0.473639
    5.700000    0.736311    0.610662    0.320146
    5.800000    0.718944    0.674389    0.304776
    5.900000    0.761172    0.757477    0.339650
    6.000000    0.865893    0.822985    0.416658
    6.100000    0.971319    0.888731    0.569058
    6.200000    1.049942    0.997457    0.777786
    6.300000    1.092437    1.136482    0.983528
    6.400000    1.190859    1.252332    1.163917
    6.500000    1.367538    1.397487    1.366261
    6.600000    1.608082    1.597200    1.549641
    6.700000    1.859631    1.832119    1.736171
    6.800000    2.104777    2.143869    1.968102
    6.900000    2.450988    2.465858    2.223066
    7.000000    2.694789    2.817551    2.408788
    7.100000    2.811943    2.972776    2.560551
    7.200000    2.901029    2.841221    2.703393
    7.300000    2.870213    2.627995    2.718002
    7.400000    2.597003    2.483015    2.770448
    7.500000    2.350784    2.246226    2.720755
```

### The onset and the weight

VASP's data file has the same curves more finely. Averaged over the three directions, over steps of 0.02 eV, and over each pair of arrangements, they are:

```
E (eV), at rest, pattern 1, pattern 2
2.98 0.0000 0.0001 0.0000
3.00 0.0000 0.0002 0.0000
3.02 0.0000 0.0003 0.0000
3.04 0.0000 0.0005 0.0000
3.06 0.0000 0.0008 0.0001
3.08 0.0000 0.0011 0.0001
3.10 0.0000 0.0015 0.0002
3.12 0.0000 0.0018 0.0003
3.14 0.0000 0.0022 0.0004
3.16 0.0000 0.0027 0.0006
3.18 0.0000 0.0031 0.0009
3.20 0.0000 0.0037 0.0012
3.22 0.0000 0.0044 0.0015
3.24 0.0000 0.0054 0.0020
3.26 0.0000 0.0066 0.0026
3.28 0.0000 0.0081 0.0034
3.30 0.0000 0.0100 0.0044
3.32 0.0000 0.0123 0.0057
3.34 0.0000 0.0150 0.0071
3.36 0.0000 0.0182 0.0086
3.38 0.0000 0.0218 0.0104
3.40 0.0000 0.0257 0.0125
3.42 0.0000 0.0299 0.0149
3.44 0.0000 0.0345 0.0178
3.46 0.0000 0.0393 0.0213
3.48 0.0001 0.0447 0.0253
3.50 0.0002 0.0509 0.0302
3.52 0.0003 0.0582 0.0360
3.54 0.0006 0.0670 0.0429
3.56 0.0011 0.0777 0.0513
3.58 0.0016 0.0902 0.0614
3.60 0.0024 0.1046 0.0733
3.62 0.0033 0.1204 0.0869
3.64 0.0042 0.1369 0.1020
3.66 0.0052 0.1536 0.1181
3.68 0.0063 0.1698 0.1348
3.70 0.0081 0.1852 0.1518
3.72 0.0111 0.1996 0.1690
3.74 0.0162 0.2135 0.1866
3.76 0.0246 0.2275 0.2047
3.78 0.0371 0.2423 0.2236
3.80 0.0540 0.2588 0.2431
3.82 0.0749 0.2781 0.2632
3.84 0.0983 0.3010 0.2840
3.86 0.1219 0.3283 0.3058
3.88 0.1437 0.3602 0.3291
3.90 0.1619 0.3963 0.3545
3.92 0.1757 0.4359 0.3829
3.94 0.1854 0.4773 0.4147
3.96 0.1919 0.5191 0.4504
3.98 0.1962 0.5597 0.4903
4.00 0.1994 0.5983 0.5344
4.02 0.2025 0.6349 0.5828
4.04 0.2067 0.6705 0.6354
4.06 0.2140 0.7063 0.6912
4.08 0.2267 0.7438 0.7494
4.10 0.2482 0.7841 0.8080
4.12 0.2824 0.8275 0.8651
4.14 0.3335 0.8736 0.9188
4.16 0.4048 0.9215 0.9673
4.18 0.4971 0.9703 1.0097
4.20 0.6075 1.0189 1.0455
4.22 0.7284 1.0669 1.0752
4.24 0.8483 1.1142 1.0999
4.26 0.9541 1.1609 1.1210
4.28 1.0345 1.2074 1.1405
4.30 1.0830 1.2544 1.1609
4.32 1.0989 1.3021 1.1849
4.34 1.0866 1.3508 1.2152
4.36 1.0528 1.4004 1.2541
4.38 1.0040 1.4502 1.3031
4.40 0.9457 1.4996 1.3628
4.42 0.8825 1.5475 1.4324
4.44 0.8199 1.5934 1.5103
4.46 0.7650 1.6368 1.5942
4.48 0.7260 1.6779 1.6813
4.50 0.7112 1.7174 1.7686
4.52 0.7260 1.7560 1.8535
4.54 0.7725 1.7945 1.9342
4.56 0.8488 1.8338 2.0098
4.58 0.9503 1.8744 2.0804
4.60 1.0708 1.9175 2.1465
4.62 1.2037 1.9645 2.2090
4.64 1.3429 2.0172 2.2683
4.66 1.4823 2.0775 2.3247
4.68 1.6163 2.1461 2.3779
4.70 1.7395 2.2222 2.4277
4.72 1.8483 2.3029 2.4738
4.74 1.9425 2.3839 2.5163
4.76 2.0266 2.4597 2.5552
4.78 2.1101 2.5252 2.5908
4.80 2.2050 2.5766 2.6234
4.82 2.3223 2.6120 2.6531
4.84 2.4679 2.6316 2.6794
4.86 2.6394 2.6376 2.7018
4.88 2.8261 2.6333 2.7185
4.90 3.0121 2.6224 2.7277
4.92 3.1802 2.6078 2.7273
4.94 3.3175 2.5917 2.7158
4.96 3.4179 2.5746 2.6928
4.98 3.4824 2.5562 2.6593
5.00 3.5172 2.5358 2.6172
5.02 3.5309 2.5125 2.5688
5.04 3.5311 2.4860 2.5160
5.06 3.5226 2.4563 2.4598
5.08 3.5063 2.4232 2.4003
5.10 3.4791 2.3864 2.3364
5.12 3.4357 2.3447 2.2675
5.14 3.3701 2.2969 2.1932
5.16 3.2780 2.2415 2.1137
5.18 3.1590 2.1776 2.0302
5.20 3.0172 2.1051 1.9444
5.22 2.8611 2.0244 1.8578
5.24 2.7016 1.9363 1.7715
5.26 2.5498 1.8419 1.6860
5.28 2.4136 1.7423 1.6012
5.30 2.2967 1.6387 1.5167
5.32 2.1976 1.5325 1.4324
5.34 2.1115 1.4252 1.3483
5.36 2.0317 1.3187 1.2652
5.38 1.9517 1.2151 1.1841
5.40 1.8667 1.1171 1.1061
5.42 1.7732 1.0268 1.0320
5.44 1.6697 0.9462 0.9623
5.46 1.5563 0.8763 0.8969
5.48 1.4349 0.8167 0.8354
5.50 1.3081 0.7661 0.7774
5.52 1.1796 0.7223 0.7228
5.54 1.0533 0.6834 0.6719
5.56 0.9323 0.6476 0.6253
5.58 0.8191 0.6142 0.5837
5.60 0.7153 0.5830 0.5478
5.62 0.6215 0.5543 0.5180
5.64 0.5379 0.5288 0.4944
5.66 0.4645 0.5068 0.4769
5.68 0.4012 0.4888 0.4650
5.70 0.3485 0.4748 0.4583
5.72 0.3070 0.4651 0.4565
5.74 0.2773 0.4594 0.4590
5.76 0.2601 0.4577 0.4655
5.78 0.2552 0.4598 0.4756
5.80 0.2621 0.4655 0.4886
5.82 0.2795 0.4745 0.5041
5.84 0.3054 0.4867 0.5213
5.86 0.3376 0.5019 0.5397
5.88 0.3741 0.5199 0.5590
5.90 0.4131 0.5407 0.5789
5.92 0.4540 0.5639 0.5996
5.94 0.4968 0.5890 0.6213
5.96 0.5418 0.6151 0.6441
5.98 0.5892 0.6415 0.6680
6.00 0.6381 0.6675 0.6928
6.02 0.6862 0.6929 0.7180
6.04 0.7305 0.7178 0.7434
6.06 0.7677 0.7425 0.7684
6.08 0.7957 0.7675 0.7928
6.10 0.8147 0.7933 0.8163
6.12 0.8266 0.8201 0.8388
6.14 0.8347 0.8479 0.8605
6.16 0.8417 0.8767 0.8817
6.18 0.8492 0.9065 0.9027
6.20 0.8568 0.9372 0.9240
6.22 0.8631 0.9688 0.9461
6.24 0.8665 1.0013 0.9692
6.26 0.8667 1.0347 0.9933
6.28 0.8642 1.0691 1.0183
6.30 0.8610 1.1044 1.0442
6.32 0.8590 1.1404 1.0706
6.34 0.8600 1.1766 1.0978
6.36 0.8643 1.2130 1.1260
6.38 0.8720 1.2492 1.1552
6.40 0.8823 1.2853 1.1861
6.42 0.8953 1.3213 1.2188
6.44 0.9117 1.3577 1.2539
6.46 0.9333 1.3948 1.2912
6.48 0.9619 1.4329 1.3309
6.50 0.9988 1.4722 1.3727
6.52 1.0436 1.5129 1.4164
6.54 1.0940 1.5551 1.4618
6.56 1.1462 1.5986 1.5088
6.58 1.1952 1.6435 1.5572
6.60 1.2366 1.6897 1.6067
6.62 1.2674 1.7371 1.6571
6.64 1.2868 1.7860 1.7084
6.66 1.2959 1.8362 1.7603
6.68 1.2977 1.8879 1.8130
6.70 1.2955 1.9409 1.8667
6.72 1.2930 1.9949 1.9218
6.74 1.2935 2.0496 1.9786
6.76 1.3005 2.1048 2.0372
6.78 1.3178 2.1604 2.0975
6.80 1.3488 2.2163 2.1595
6.82 1.3958 2.2725 2.2228
6.84 1.4592 2.3282 2.2869
6.86 1.5365 2.3823 2.3508
6.88 1.6227 2.4332 2.4137
6.90 1.7117 2.4792 2.4743
6.92 1.7975 2.5192 2.5316
6.94 1.8765 2.5530 2.5847
6.96 1.9475 2.5817 2.6329
6.98 2.0122 2.6070 2.6760
7.00 2.0734 2.6311 2.7141
7.02 2.1345 2.6553 2.7476
7.04 2.1978 2.6804 2.7768
7.06 2.2643 2.7056 2.8019
7.08 2.3343 2.7300 2.8227
7.10 2.4076 2.7520 2.8391
7.12 2.4848 2.7707 2.8509
7.14 2.5673 2.7854 2.8582
7.16 2.6568 2.7962 2.8606
7.18 2.7546 2.8032 2.8583
7.20 2.8603 2.8064 2.8511
7.22 2.9709 2.8059 2.8391
7.24 3.0810 2.8014 2.8226
7.26 3.1841 2.7930 2.8025
7.28 3.2727 2.7808 2.7796
7.30 3.3404 2.7653 2.7547
7.32 3.3823 2.7470 2.7281
7.34 3.3958 2.7257 2.6997
7.36 3.3806 2.7011 2.6691
7.38 3.3393 2.6724 2.6360
7.40 3.2774 2.6387 2.6002
7.42 3.2018 2.5995 2.5621
7.44 3.1202 2.5554 2.5224
7.46 3.0394 2.5078 2.4823
7.48 2.9642 2.4588 2.4426
7.50 2.8967 2.4106 2.4044
```

Each is summed from zero, a row standing for 0.01 eV on either side, and the table gives the photon energy by which the area reaches each value. Areas are used since the mesh leaves spikes in the curve itself.

| Area under ε₂ from zero (eV) | Reached at rest by (eV) | At 300 K, pattern 1 (eV) | At 300 K, pattern 2 (eV) | Shift (meV) |
| --- | --- | --- | --- | --- |
| 0.01 | 3.874 | 3.558 | 3.625 | −283 ± 34 |
| 0.03 | 3.987 | 3.709 | 3.761 | −252 ± 26 |
| 0.1 | 4.211 | 3.940 | 3.976 | −253 ± 18 |
| 0.3 | 4.415 | 4.209 | 4.226 | −198 ± 9 |
| 1 | 4.884 | 4.658 | 4.663 | −224 ± 2 |
| 3 | 6.061 | 5.972 | 5.973 | −88 ± 1 |

The area in each window, in eV, shows how the motion changes the absorption there.

| Window (eV) | At rest | At 300 K |
| --- | --- | --- |
| 3.0 to 3.5 | 0.0000 | 0.0048 ± 0.0016 |
| 3.5 to 4.0 | 0.0325 | 0.1173 ± 0.0084 |
| 4.0 to 4.5 | 0.3342 | 0.5613 ± 0.0101 |
| 4.5 to 5.0 | 1.0133 | 1.1831 ± 0.0341 |
| 5.0 to 5.5 | 1.3132 | 0.8756 ± 0.0152 |
| 5.5 to 6.0 | 0.2640 | 0.2764 ± 0.0012 |
| 6.0 to 6.5 | 0.4237 | 0.5090 ± 0.0094 |
| 6.5 to 7.0 | 0.7122 | 1.0269 ± 0.0115 |
| 7.0 to 7.5 | 1.4419 | 1.3573 ± 0.0061 |

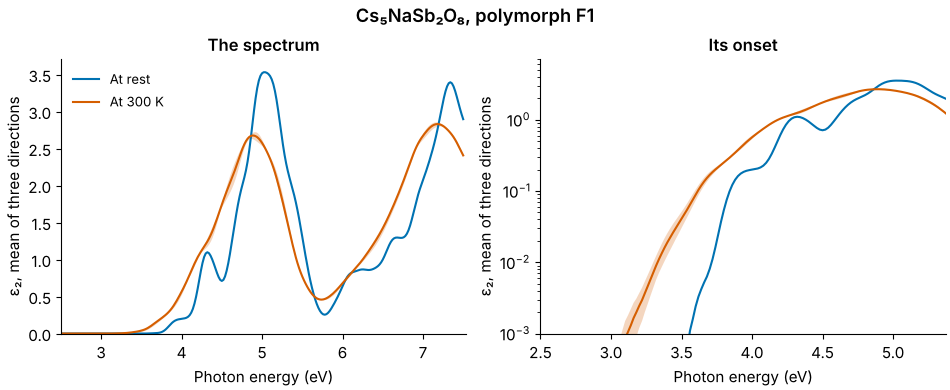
The imaginary part of the permittivity in a supercell of 64 atoms, at rest and displaced as at 300 K, on a linear and a logarithmic scale. The shading spans the two pairs of arrangements. Both curves have the same Gaussian smearing of 0.1 eV.

### Limits

The mesh's least gap at rest is 3.54 eV, against 3.54 eV at the wave vectors where the gap's shift is followed. A mesh this coarse can leave false peaks in either curve, and no finer one was tried.

The smallest areas can follow the smearing's tail and each arrangement's outermost levels, whose least gaps on the mesh are 3.12, 3.15, 3.21 and 3.33 eV. Those depend on the supercell's size, so these shifts aren't the gap's.

Electrons and holes don't interact, the gap is that of r²SCAN+rVV10, and spin–orbit coupling, thermal expansion and polar waves longer than the supercell are left out.

The bars are half the difference between two pairs of arrangements, and at least one in the last digit. They cover sampling alone, and two pairs can agree by chance.

The displacements are those of PET-MAD's harmonic phonons, and DFT's restoring work on them is 1.18 times the harmonic one.

### Wall time and hardware

VASP, r²SCAN+rVV10, self-consistent density and optical spectrum of a supercell of 64 atoms: a median of 46 min of wall time each (31 to 66 over 5 runs, to the nearest minute), on 60 virtual x86-64 CPUs of shared hosts, with one rank on each or on every other one
